# Optical properties: Y12ZnSn4, polymorph F2 (part 1 of 2)

Y12ZnSn4 is treated as an alloy, with no charges.

Values are weighted means over 2 orderings of this polymorph, ordering F2-1 (Cm) (74%) and ordering F2-2 (Cm) (26%), which together stand for 100% of its weight at 300 K. Each one's share includes the orderings that it stands for, which have no DFT of their own or relax to nearly the same structure.



## Ordering F2-1 (Cm)

### Set-up

The cell has 34 atoms, and these vectors in Å, which fix the axes x, y and z and all fractional coordinates: a₁ = (0.0000, -9.2247, 0.0000); a₂ = (-10.3446, 4.6124, 0.0146); a₃ = (0.0083, 4.6124, -10.3895). The ground state is that of r²SCAN+rVV10 in VASP, at 600 eV on a 4×3×3 mesh, with 400 valence electrons.

```
       N       E                     dE             d eps       ncg     rms          rms(c)
DAV:   1    -0.711094991995E+03   -0.71109E+03   -0.10805E+01 15808   0.173E+01    0.595E+00
DAV:   2    -0.711112164562E+03   -0.17173E-01   -0.14407E+00 16896   0.118E+01    0.585E+00
DAV:   3    -0.711131839350E+03   -0.19675E-01   -0.39893E-01 17568   0.488E+00    0.517E+00
DAV:   4    -0.711152512807E+03   -0.20673E-01   -0.25705E-01 17040   0.359E+00    0.145E+00
DAV:   5    -0.711150481653E+03    0.20312E-02   -0.80819E-02 16904   0.287E+00    0.472E-01
DAV:   6    -0.711152593095E+03   -0.21114E-02   -0.27878E-02 17632   0.113E+00    0.403E-01
DAV:   7    -0.711152992237E+03   -0.39914E-03   -0.93526E-03 17632   0.675E-01    0.188E-01
DAV:   8    -0.711153108057E+03   -0.11582E-03   -0.42714E-03 17600   0.414E-01    0.656E-02
DAV:   9    -0.711153270058E+03   -0.16200E-03   -0.16573E-03 17600   0.324E-01    0.381E-02
DAV:  10    -0.711153318996E+03   -0.48938E-04   -0.68528E-04 10032   0.151E-01    0.299E-02
DAV:  11    -0.711153307617E+03    0.11379E-04   -0.34517E-04  9544   0.116E-01    0.696E-03
DAV:  12    -0.711153326157E+03   -0.18540E-04   -0.16347E-04  8008   0.890E-02    0.614E-03
DAV:  13    -0.711153335344E+03   -0.91868E-05   -0.80562E-05  7336   0.769E-02
   1 F= -.71115334E+03 E0= -.71107242E+03  d E =-.161836E+00
```

Its density was then held while many empty bands were found on other meshes. ε₂ is the sum of the squared dipoles of all the vertical transitions at each energy, broadened by Gaussians of 0.2 eV, and ε₁ follows from it by the Kramers–Kronig relation. This treats electrons and holes as independent, so it has no excitons, no local fields and no transitions that need a phonon. These are the optical run's main settings.

```
ENCUT = 600
NBANDS = 478
ISMEAR = 0
SIGMA = 0.2
METAGGA = R2SCAN
LUSE_VDW = True
BPARAM = 11.95
CPARAM = 0.0093
ICHARG = 11
LOPTICS = True
OMEGAMAX = 120
NEDOS = 12001
CSHIFT = 0.01
```

### Convergence

Bands cross the Fermi level, so there is no gap, and the free electrons screen light with a plasma energy ωp, which their velocities at the Fermi level set. The run has no spin. Magnetic order or a larger cell, which it doesn't allow, could open a gap. A run is complete up to its top band's lowest level, measured from the Fermi level, and VASP rounds the number of bands up to suit its processors.

On the 2×2×2 mesh VASP gives this tensor of ωp², in eV²:

```
 plasma frequency squared (from intraband transitions)
       0.000       0.000       0.000
       0.000       0.000      -0.000
       0.000      -0.000       0.000
```

On the 3×2×2 mesh VASP gives this tensor of ωp², in eV²:

```
 plasma frequency squared (from intraband transitions)
       0.307       0.000       0.034
       0.000       0.446      -0.000
       0.034      -0.000       0.218
```

On the 3×3×3 mesh VASP gives this tensor of ωp², in eV²:

```
 plasma frequency squared (from intraband transitions)
       0.571       0.000       0.097
       0.000       0.584      -0.000
       0.097      -0.000       0.512
```

| Mesh | Distinct points | Bands | Complete to (eV) | ωp² along x (eV²) | Along y | Along z |
| --- | --- | --- | --- | --- | --- | --- |
| 2×2×2 | 6 | 480 | 18.29 | 0.00 | 0.00 | 0.00 |
| 3×2×2 | 8 | 480 | 18.29 | 0.31 | 0.45 | 0.22 |
| 3×3×3 | 10 | 480 | 18.3 | 0.57 | 0.58 | 0.51 |

A metal's sums are rough, so the meshes are averaged. Symmetry cancels the velocity at every point of the 2×2×2 mesh, so its ωp² is left out of the mean, and it takes the others'. The free electrons add −ωp² / (ω (ω + iγ)) to the tensor, with an assumed damping γ of 0.1 eV. VASP's mean ωp² is 0.440 eV², whose root is 0.66 eV. That is rough, and its filling is smeared by 0.2 eV. The calculation of the carriers, which interpolates the bands to a far denser mesh, gave principal plasma energies of 0.695, 0.721 and 0.833 eV. Those are used from here on, along their own axes: 0.695 eV along (0.66, 0.00, 0.75), 0.721 eV along (0.75, 0.00, -0.66) and 0.833 eV along (0.00, 1.00, 0.00).

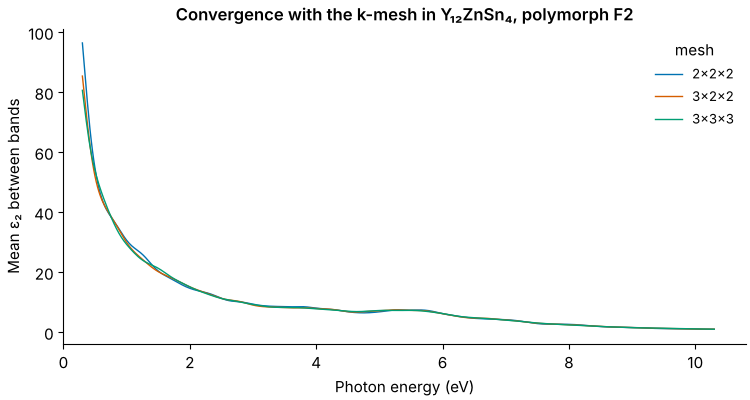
Ordering F2-1 (Cm). The mean ε₂ of transitions between bands on each k-mesh, as calculated, with no shift and no further smoothing.

### The spectrum

 These are rows of VASP's imaginary part, every 0.1 eV and then every 0.5, on the 3×3×3 mesh, which has only the transitions between bands.

```
  frequency dependent IMAGINARY DIELECTRIC FUNCTION (independent particle, no local field effects) density-density
     E(ev)      X         Y         Z
    0.100000   66.695718   63.531104   70.184659
    0.200000   91.523900   84.788463   95.996382
    0.300000   82.538143   73.794148   85.646080
    0.400000   67.091236   58.896322   68.037500
    0.500000   56.105122   50.065599   55.374905
    0.600000   48.327005   44.811704   47.258281
    0.700000   41.794500   40.188297   41.541420
    0.800000   36.224727   35.707584   36.772681
    0.900000   31.792324   32.318498   32.595963
    1.000000   28.408136   30.084965   29.322900
    1.100000   26.047763   27.691983   26.944220
    1.200000   24.721034   24.716504   25.172709
    1.300000   23.913691   22.429417   23.868386
    1.400000   22.865078   21.583483   22.736586
    1.500000   21.422288   21.182565   21.396240
    1.600000   20.028492   19.942056   19.911123
    1.700000   18.964391   17.899382   18.651349
    1.800000   18.033726   16.019714   17.699149
    1.900000   16.929235   14.882688   16.683868
    2.000000   15.617806   14.390488   15.389426
    2.100000   14.301730   14.123258   14.115112
    2.200000   13.195358   13.662103   13.172574
    2.300000   12.379345   12.890090   12.480193
    2.400000   11.794053   11.944736   11.867576
    2.500000   11.366432   11.003417   11.406957
    2.600000   11.056353   10.243710   11.163643
    2.700000   10.776857    9.749639   10.906306
    2.800000   10.421293    9.452786   10.370820
    2.900000    9.965973    9.286189    9.649097
    3.000000    9.443657    9.244600    9.036549
    3.100000    8.877030    9.263165    8.603684
    3.200000    8.336412    9.252566    8.239742
    3.300000    7.931870    9.282869    7.945112
    3.400000    7.689631    9.422570    7.767082
    3.500000    7.556227    9.577586    7.680694
    3.600000    7.468969    9.660861    7.653784
    3.700000    7.391238    9.608192    7.651789
    3.800000    7.326050    9.388641    7.617154
    3.900000    7.267530    9.121526    7.516115
    4.000000    7.203038    8.922379    7.373871
    4.100000    7.139534    8.732393    7.225768
    4.200000    7.059311    8.484913    7.076390
    4.300000    6.939505    8.228389    6.927885
    4.400000    6.785465    8.002173    6.782304
    4.500000    6.612585    7.820082    6.625653
    4.600000    6.481414    7.740029    6.489246
    4.700000    6.469362    7.789519    6.461021
    4.800000    6.557533    7.934218    6.548110
    4.900000    6.654050    8.124702    6.657753
    5.000000    6.715017    8.278133    6.750588
    5.100000    6.765313    8.261431    6.864195
    5.200000    6.843251    7.986441    7.026130
    5.300000    6.981109    7.593124    7.212865
    5.400000    7.167654    7.334435    7.351912
    5.500000    7.301115    7.243976    7.369526
    5.600000    7.272099    7.197807    7.243707
    5.700000    7.080245    7.122326    6.997203
    5.800000    6.802864    7.002204    6.677721
    5.900000    6.496447    6.825459    6.342631
    6.000000    6.172501    6.528798    6.011294
    6.100000    5.829008    6.060999    5.680676
    6.200000    5.495269    5.510802    5.405792
    6.300000    5.218760    5.057882    5.252602
    6.400000    5.008138    4.791214    5.169356
    6.500000    4.840633    4.668905    5.037228
    6.600000    4.703506    4.604344    4.835239
    6.700000    4.595267    4.478771    4.642131
    6.800000    4.509898    4.211723    4.504234
    6.900000    4.432514    3.884565    4.391192
    7.000000    4.331041    3.635981    4.250184
    7.100000    4.173978    3.467710    4.056843
    7.200000    3.971968    3.278691    3.840175
    7.300000    3.748889    3.045729    3.637341
    7.400000    3.517932    2.840521    3.440139
    7.500000    3.308775    2.697119    3.238410
    7.600000    3.141630    2.579816    3.057392
    7.700000    3.007737    2.445597    2.925853
    7.800000    2.887672    2.291877    2.830732
    7.900000    2.760249    2.158270    2.722830
    8.000000    2.633790    2.065430    2.591762
    8.100000    2.543623    1.986204    2.476549
    8.200000    2.481069    1.888730    2.388716
    8.300000    2.393141    1.773886    2.295756
    8.400000    2.266629    1.668467    2.182625
    8.500000    2.134463    1.592166    2.071189
    8.600000    2.012369    1.542431    1.976585
    8.700000    1.889125    1.505275    1.887796
    8.800000    1.762765    1.471153    1.788684
    8.900000    1.652420    1.442912    1.682722
    9.000000    1.574461    1.426114    1.591894
    9.100000    1.522835    1.406729    1.525867
    9.200000    1.480071    1.361967    1.472416
    9.300000    1.434493    1.299845    1.422770
    9.400000    1.380063    1.249815    1.374540
    9.500000    1.315282    1.228850    1.319743
    9.600000    1.250267    1.235423    1.257280
    9.700000    1.200343    1.249814    1.199710
    9.800000    1.170501    1.243775    1.158462
    9.900000    1.155779    1.208908    1.134997
   10.000000    1.142281    1.158295    1.116275
   10.100000    1.110773    1.099606    1.082670
   10.200000    1.060384    1.038919    1.036671
   10.300000    1.009990    0.988920    0.996575
   10.500000    0.924685    0.909076    0.928986
   11.000000    0.712283    0.633830    0.705115
   11.500000    0.523771    0.440706    0.544370
   12.000000    0.451428    0.368040    0.454282
   12.500000    0.365728    0.326447    0.368514
   13.000000    0.252434    0.281099    0.263081
   13.500000    0.211060    0.200654    0.212222
   14.000000    0.177119    0.173814    0.171497
   14.500000    0.149795    0.151346    0.149512
   15.000000    0.139569    0.133658    0.142530
   15.500000    0.119132    0.125328    0.122461
   16.000000    0.104785    0.115113    0.107277
   16.500000    0.097496    0.101106    0.097079
   17.000000    0.084640    0.091084    0.087016
   17.500000    0.076337    0.082352    0.077015
   18.000000    0.067526    0.069077    0.067433
```

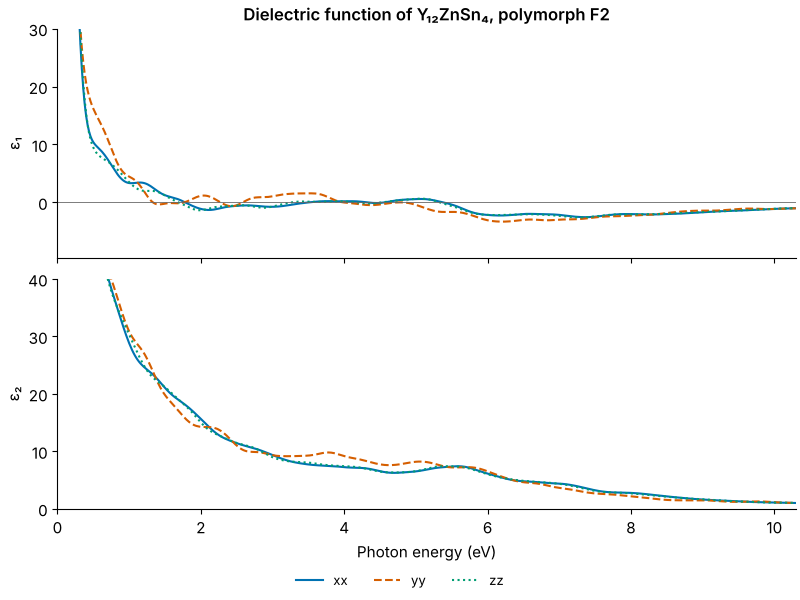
Ordering F2-1 (Cm). The real (top) and imaginary (bottom) diagonal parts of the dielectric tensor from independent transitions in r²SCAN+rVV10, with the free electrons' term. It is drawn from 0.1 eV, with the scales cut.

The table gives the tensor that results, in the axes above, each value as a mean over 0.02 eV. The complex index is n + ik = √ε, the absorption coefficient is α = 4πk/λ, and the reflectance face on is |(√ε − 1)/(√ε + 1)|². In the table n, k and α are those of the mean of the tensor's diagonal, and R is the mean over its three principal polarisations.

| Energy (eV) | ε₁ xx | ε₁ yy | ε₁ zz | ε₂ xx | ε₂ yy | ε₂ zz | n | k | α (1/µm) | R (%) |
| --- | --- | --- | --- | --- | --- | --- | --- | --- | --- | --- |
| 0.2 | 74.35 | 65.13 | 77.02 | 109.30 | 97.41 | 109.20 | 9.996 | 5.267 | 10.68 | 73.1 |
| 0.3 | 32.65 | 33.68 | 34.73 | 92.62 | 81.02 | 94.50 | 8.038 | 5.560 | 16.91 | 71.4 |
| 0.4 | 14.95 | 20.64 | 15.34 | 69.62 | 63.12 | 72.05 | 6.608 | 5.166 | 20.94 | 68.7 |
| 0.5 | 10.40 | 16.19 | 9.49 | 54.09 | 51.90 | 55.76 | 5.799 | 4.648 | 23.56 | 65.8 |
| 0.6 | 9.04 | 13.69 | 7.88 | 45.60 | 45.64 | 45.99 | 5.342 | 4.282 | 26.04 | 63.5 |
| 0.7 | 7.45 | 10.93 | 7.06 | 40.48 | 41.76 | 40.05 | 5.006 | 4.071 | 28.89 | 62.0 |
| 0.8 | 5.52 | 7.78 | 6.10 | 36.34 | 38.16 | 36.13 | 4.685 | 3.935 | 31.91 | 60.8 |
| 0.9 | 3.98 | 5.47 | 4.83 | 32.38 | 34.19 | 33.10 | 4.377 | 3.795 | 34.62 | 59.6 |
| 1.0 | 3.34 | 4.45 | 3.50 | 28.83 | 30.89 | 30.32 | 4.124 | 3.639 | 36.88 | 58.2 |
| 1.1 | 3.38 | 3.63 | 2.45 | 26.27 | 28.88 | 27.58 | 3.931 | 3.507 | 39.10 | 57.0 |
| 1.2 | 3.36 | 2.06 | 2.00 | 24.76 | 27.22 | 25.07 | 3.760 | 3.415 | 41.54 | 56.2 |
| 1.3 | 2.80 | 0.36 | 1.99 | 23.71 | 24.80 | 23.26 | 3.585 | 3.337 | 43.96 | 55.4 |
| 1.4 | 1.92 | -0.35 | 1.80 | 22.49 | 21.97 | 22.15 | 3.417 | 3.248 | 46.09 | 54.6 |
| 1.5 | 1.24 | -0.21 | 1.20 | 21.05 | 19.80 | 21.18 | 3.273 | 3.158 | 48.01 | 53.7 |
| 1.6 | 0.87 | -0.12 | 0.51 | 19.80 | 18.31 | 20.04 | 3.147 | 3.080 | 49.94 | 52.8 |
| 1.7 | 0.47 | -0.15 | -0.05 | 18.85 | 16.88 | 18.89 | 3.025 | 3.010 | 51.86 | 52.1 |
| 1.8 | -0.11 | 0.14 | -0.63 | 17.93 | 15.51 | 17.77 | 2.904 | 2.939 | 53.62 | 51.3 |
| 1.9 | -0.70 | 0.70 | -1.18 | 16.85 | 14.60 | 16.47 | 2.792 | 2.861 | 55.09 | 50.4 |
| 2.0 | -1.12 | 1.13 | -1.36 | 15.64 | 14.27 | 15.03 | 2.696 | 2.778 | 56.32 | 49.6 |
| 2.1 | -1.31 | 1.09 | -1.12 | 14.41 | 14.23 | 13.84 | 2.619 | 2.703 | 57.53 | 48.7 |
| 2.2 | -1.20 | 0.55 | -0.82 | 13.28 | 14.04 | 13.07 | 2.548 | 2.643 | 58.92 | 48.0 |
| 2.3 | -0.93 | -0.18 | -0.70 | 12.45 | 13.37 | 12.50 | 2.469 | 2.588 | 60.32 | 47.3 |
| 2.4 | -0.71 | -0.63 | -0.63 | 11.88 | 12.24 | 11.94 | 2.385 | 2.520 | 61.29 | 46.4 |
| 2.5 | -0.60 | -0.50 | -0.53 | 11.42 | 11.00 | 11.45 | 2.320 | 2.434 | 61.67 | 45.2 |
| 2.6 | -0.53 | 0.10 | -0.49 | 11.02 | 10.17 | 11.11 | 2.287 | 2.353 | 62.02 | 44.0 |
| 2.7 | -0.53 | 0.68 | -0.64 | 10.67 | 9.91 | 10.79 | 2.268 | 2.305 | 63.07 | 43.3 |
| 2.8 | -0.63 | 0.88 | -0.87 | 10.30 | 9.85 | 10.27 | 2.229 | 2.275 | 64.56 | 42.9 |
| 2.9 | -0.73 | 0.90 | -0.92 | 9.85 | 9.63 | 9.58 | 2.173 | 2.230 | 65.53 | 42.3 |
| 3.0 | -0.76 | 1.05 | -0.72 | 9.34 | 9.33 | 8.97 | 2.130 | 2.163 | 65.77 | 41.3 |
| 3.1 | -0.69 | 1.28 | -0.42 | 8.85 | 9.17 | 8.56 | 2.112 | 2.098 | 65.93 | 40.2 |
| 3.2 | -0.53 | 1.44 | -0.15 | 8.43 | 9.15 | 8.31 | 2.107 | 2.047 | 66.39 | 39.4 |
| 3.3 | -0.33 | 1.52 | 0.06 | 8.11 | 9.16 | 8.18 | 2.110 | 2.010 | 67.21 | 38.7 |
| 3.4 | -0.16 | 1.55 | 0.15 | 7.88 | 9.19 | 8.13 | 2.113 | 1.988 | 68.50 | 38.3 |
| 3.5 | -0.01 | 1.56 | 0.12 | 7.71 | 9.26 | 8.04 | 2.111 | 1.974 | 70.03 | 38.0 |
| 3.6 | 0.12 | 1.53 | 0.09 | 7.59 | 9.43 | 7.86 | 2.109 | 1.967 | 71.75 | 37.8 |
| 3.7 | 0.20 | 1.28 | 0.12 | 7.51 | 9.70 | 7.68 | 2.103 | 1.973 | 73.98 | 37.9 |
| 3.8 | 0.21 | 0.76 | 0.16 | 7.45 | 9.79 | 7.55 | 2.080 | 1.987 | 76.52 | 38.0 |
| 3.9 | 0.19 | 0.25 | 0.18 | 7.36 | 9.54 | 7.47 | 2.041 | 1.990 | 78.65 | 38.1 |
| 4.0 | 0.19 | -0.02 | 0.16 | 7.24 | 9.16 | 7.40 | 2.005 | 1.978 | 80.19 | 37.9 |
| 4.1 | 0.20 | -0.15 | 0.08 | 7.16 | 8.87 | 7.33 | 1.979 | 1.967 | 81.76 | 37.8 |
| 4.2 | 0.16 | -0.30 | -0.05 | 7.13 | 8.63 | 7.21 | 1.949 | 1.964 | 83.61 | 37.8 |
| 4.3 | 0.03 | -0.44 | -0.15 | 7.04 | 8.33 | 6.99 | 1.906 | 1.955 | 85.20 | 37.8 |
| 4.4 | -0.10 | -0.47 | -0.16 | 6.82 | 8.00 | 6.71 | 1.863 | 1.926 | 85.91 | 37.3 |
| 4.5 | -0.09 | -0.36 | -0.05 | 6.54 | 7.72 | 6.47 | 1.836 | 1.881 | 85.81 | 36.5 |
| 4.6 | 0.07 | -0.19 | 0.12 | 6.31 | 7.60 | 6.34 | 1.837 | 1.837 | 85.63 | 35.6 |
| 4.7 | 0.28 | -0.04 | 0.28 | 6.24 | 7.63 | 6.31 | 1.858 | 1.810 | 86.23 | 35.0 |
| 4.8 | 0.44 | 0.00 | 0.41 | 6.30 | 7.78 | 6.33 | 1.883 | 1.807 | 87.90 | 34.8 |
| 4.9 | 0.51 | -0.12 | 0.51 | 6.39 | 8.01 | 6.40 | 1.903 | 1.821 | 90.45 | 35.0 |
| 5.0 | 0.57 | -0.43 | 0.61 | 6.50 | 8.18 | 6.54 | 1.914 | 1.848 | 93.64 | 35.5 |
| 5.1 | 0.58 | -0.86 | 0.64 | 6.69 | 8.19 | 6.80 | 1.917 | 1.885 | 97.45 | 36.3 |
| 5.2 | 0.47 | -1.28 | 0.48 | 6.94 | 8.01 | 7.12 | 1.904 | 1.932 | 101.84 | 37.4 |
| 5.3 | 0.23 | -1.57 | 0.13 | 7.14 | 7.68 | 7.34 | 1.870 | 1.975 | 106.10 | 38.5 |
| 5.4 | -0.06 | -1.66 | -0.27 | 7.25 | 7.35 | 7.40 | 1.831 | 2.003 | 109.65 | 39.2 |
| 5.5 | -0.38 | -1.64 | -0.63 | 7.35 | 7.19 | 7.38 | 1.799 | 2.030 | 113.18 | 39.9 |
| 5.6 | -0.82 | -1.70 | -1.03 | 7.40 | 7.20 | 7.33 | 1.763 | 2.072 | 117.59 | 40.9 |
| 5.7 | -1.33 | -1.94 | -1.48 | 7.26 | 7.24 | 7.15 | 1.704 | 2.118 | 122.36 | 42.2 |
| 5.8 | -1.77 | -2.32 | -1.85 | 6.93 | 7.18 | 6.80 | 1.622 | 2.148 | 126.26 | 43.5 |
| 5.9 | -2.03 | -2.75 | -2.07 | 6.51 | 6.93 | 6.38 | 1.534 | 2.154 | 128.79 | 44.5 |
| 6.0 | -2.17 | -3.09 | -2.16 | 6.12 | 6.52 | 6.00 | 1.451 | 2.140 | 130.15 | 45.1 |
| 6.1 | -2.25 | -3.27 | -2.19 | 5.76 | 6.04 | 5.68 | 1.378 | 2.114 | 130.69 | 45.5 |
| 6.2 | -2.27 | -3.33 | -2.18 | 5.42 | 5.58 | 5.40 | 1.315 | 2.078 | 130.60 | 45.6 |
| 6.3 | -2.21 | -3.28 | -2.14 | 5.11 | 5.16 | 5.17 | 1.264 | 2.035 | 129.95 | 45.4 |
| 6.4 | -2.10 | -3.16 | -2.09 | 4.90 | 4.83 | 4.99 | 1.231 | 1.992 | 129.19 | 45.0 |
| 6.5 | -2.00 | -3.02 | -2.06 | 4.78 | 4.62 | 4.86 | 1.213 | 1.958 | 129.01 | 44.5 |
| 6.6 | -1.98 | -2.96 | -2.05 | 4.71 | 4.50 | 4.75 | 1.199 | 1.941 | 129.85 | 44.3 |
| 6.7 | -2.01 | -3.01 | -2.07 | 4.63 | 4.37 | 4.67 | 1.177 | 1.936 | 131.49 | 44.6 |
| 6.8 | -2.04 | -3.08 | -2.14 | 4.52 | 4.14 | 4.58 | 1.143 | 1.930 | 133.05 | 45.2 |
| 6.9 | -2.07 | -3.07 | -2.22 | 4.44 | 3.85 | 4.47 | 1.109 | 1.919 | 134.21 | 45.7 |
| 7.0 | -2.16 | -2.99 | -2.33 | 4.37 | 3.63 | 4.34 | 1.077 | 1.911 | 135.58 | 46.2 |
| 7.1 | -2.30 | -2.94 | -2.46 | 4.25 | 3.46 | 4.16 | 1.037 | 1.908 | 137.31 | 47.0 |
| 7.2 | -2.44 | -2.92 | -2.55 | 4.05 | 3.26 | 3.91 | 0.985 | 1.900 | 138.64 | 48.1 |
| 7.3 | -2.53 | -2.86 | -2.59 | 3.78 | 3.03 | 3.63 | 0.927 | 1.877 | 138.86 | 49.0 |
| 7.4 | -2.55 | -2.74 | -2.54 | 3.49 | 2.81 | 3.34 | 0.875 | 1.837 | 137.79 | 49.4 |
| 7.5 | -2.47 | -2.59 | -2.43 | 3.21 | 2.66 | 3.11 | 0.837 | 1.788 | 135.94 | 49.2 |
| 7.6 | -2.33 | -2.47 | -2.28 | 3.00 | 2.58 | 2.95 | 0.817 | 1.741 | 134.11 | 48.5 |
| 7.7 | -2.18 | -2.41 | -2.16 | 2.88 | 2.52 | 2.86 | 0.808 | 1.704 | 133.00 | 47.8 |
| 7.8 | -2.07 | -2.39 | -2.08 | 2.82 | 2.42 | 2.82 | 0.799 | 1.680 | 132.80 | 47.4 |
| 7.9 | -2.02 | -2.35 | -2.07 | 2.80 | 2.28 | 2.77 | 0.786 | 1.663 | 133.16 | 47.4 |
| 8.0 | -2.02 | -2.29 | -2.08 | 2.76 | 2.16 | 2.67 | 0.767 | 1.649 | 133.69 | 47.7 |
| 8.1 | -2.06 | -2.23 | -2.07 | 2.68 | 2.05 | 2.56 | 0.743 | 1.635 | 134.19 | 48.2 |
| 8.2 | -2.09 | -2.18 | -2.05 | 2.56 | 1.92 | 2.45 | 0.714 | 1.618 | 134.46 | 48.9 |
| 8.3 | -2.09 | -2.10 | -2.04 | 2.41 | 1.77 | 2.34 | 0.681 | 1.594 | 134.13 | 49.6 |
| 8.4 | -2.06 | -1.99 | -2.01 | 2.27 | 1.63 | 2.21 | 0.651 | 1.564 | 133.13 | 50.0 |
| 8.5 | -2.02 | -1.85 | -1.96 | 2.14 | 1.53 | 2.08 | 0.627 | 1.529 | 131.71 | 50.0 |
| 8.6 | -1.97 | -1.70 | -1.91 | 2.02 | 1.48 | 1.97 | 0.610 | 1.494 | 130.25 | 49.7 |
| 8.7 | -1.92 | -1.58 | -1.84 | 1.90 | 1.47 | 1.87 | 0.597 | 1.463 | 128.98 | 49.2 |
| 8.8 | -1.86 | -1.50 | -1.78 | 1.78 | 1.47 | 1.79 | 0.586 | 1.434 | 127.90 | 48.7 |
| 8.9 | -1.78 | -1.44 | -1.73 | 1.68 | 1.48 | 1.71 | 0.577 | 1.408 | 127.04 | 48.3 |
| 9.0 | -1.71 | -1.42 | -1.68 | 1.60 | 1.47 | 1.64 | 0.566 | 1.387 | 126.53 | 48.2 |
| 9.1 | -1.64 | -1.42 | -1.64 | 1.53 | 1.43 | 1.56 | 0.551 | 1.367 | 126.10 | 48.4 |
| 9.2 | -1.56 | -1.41 | -1.58 | 1.46 | 1.35 | 1.48 | 0.532 | 1.342 | 125.17 | 48.7 |
| 9.3 | -1.50 | -1.34 | -1.52 | 1.42 | 1.26 | 1.40 | 0.517 | 1.312 | 123.70 | 48.6 |
| 9.4 | -1.46 | -1.24 | -1.46 | 1.37 | 1.21 | 1.33 | 0.508 | 1.282 | 122.14 | 48.1 |
| 9.5 | -1.42 | -1.14 | -1.40 | 1.30 | 1.20 | 1.27 | 0.502 | 1.254 | 120.70 | 47.5 |
| 9.6 | -1.36 | -1.08 | -1.33 | 1.23 | 1.23 | 1.21 | 0.500 | 1.228 | 119.50 | 46.7 |
| 9.7 | -1.29 | -1.07 | -1.27 | 1.17 | 1.27 | 1.17 | 0.499 | 1.209 | 118.85 | 46.2 |
| 9.8 | -1.23 | -1.11 | -1.21 | 1.14 | 1.28 | 1.12 | 0.493 | 1.195 | 118.68 | 46.1 |
| 9.9 | -1.17 | -1.15 | -1.15 | 1.11 | 1.22 | 1.09 | 0.482 | 1.179 | 118.31 | 46.3 |
| 10.0 | -1.12 | -1.14 | -1.09 | 1.08 | 1.13 | 1.06 | 0.470 | 1.158 | 117.35 | 46.3 |
| 10.1 | -1.08 | -1.10 | -1.04 | 1.05 | 1.06 | 1.05 | 0.464 | 1.135 | 116.23 | 46.0 |
| 10.2 | -1.04 | -1.05 | -1.02 | 1.02 | 1.03 | 1.03 | 0.460 | 1.117 | 115.46 | 45.5 |
| 10.5 | -0.96 | -1.04 | -0.95 | 0.96 | 0.90 | 0.95 | 0.433 | 1.082 | 115.11 | 46.3 |
| 11.0 | -0.85 | -0.80 | -0.84 | 0.71 | 0.61 | 0.72 | 0.349 | 0.975 | 108.72 | 49.7 |
| 11.5 | -0.62 | -0.58 | -0.62 | 0.52 | 0.46 | 0.53 | 0.301 | 0.836 | 97.44 | 49.7 |
| 12.0 | -0.40 | -0.38 | -0.40 | 0.45 | 0.38 | 0.45 | 0.305 | 0.697 | 84.80 | 44.4 |
| 12.5 | -0.30 | -0.22 | -0.30 | 0.37 | 0.33 | 0.38 | 0.298 | 0.603 | 76.35 | 41.7 |
| 13.0 | -0.14 | -0.11 | -0.14 | 0.25 | 0.27 | 0.26 | 0.283 | 0.459 | 60.45 | 39.0 |
| 13.5 | 0.01 | 0.04 | 0.01 | 0.20 | 0.20 | 0.20 | 0.335 | 0.303 | 41.42 | 28.5 |
| 14.0 | 0.14 | 0.16 | 0.14 | 0.18 | 0.18 | 0.17 | 0.434 | 0.205 | 29.08 | 17.3 |
| 14.5 | 0.25 | 0.26 | 0.25 | 0.15 | 0.14 | 0.15 | 0.523 | 0.142 | 20.83 | 10.6 |
| 15.0 | 0.35 | 0.37 | 0.35 | 0.14 | 0.13 | 0.14 | 0.608 | 0.113 | 17.12 | 6.4 |
| 15.5 | 0.43 | 0.44 | 0.43 | 0.12 | 0.13 | 0.12 | 0.665 | 0.092 | 14.43 | 4.4 |
| 16.0 | 0.51 | 0.52 | 0.50 | 0.11 | 0.11 | 0.11 | 0.718 | 0.077 | 12.41 | 2.9 |
| 16.5 | 0.58 | 0.59 | 0.58 | 0.09 | 0.10 | 0.09 | 0.767 | 0.063 | 10.46 | 1.9 |
| 17.0 | 0.65 | 0.65 | 0.65 | 0.09 | 0.09 | 0.09 | 0.807 | 0.055 | 9.39 | 1.2 |
| 17.5 | 0.71 | 0.72 | 0.71 | 0.08 | 0.08 | 0.08 | 0.846 | 0.047 | 8.29 | 0.8 |
| 18.0 | 0.77 | 0.78 | 0.77 | 0.07 | 0.07 | 0.07 | 0.880 | 0.039 | 7.11 | 0.5 |

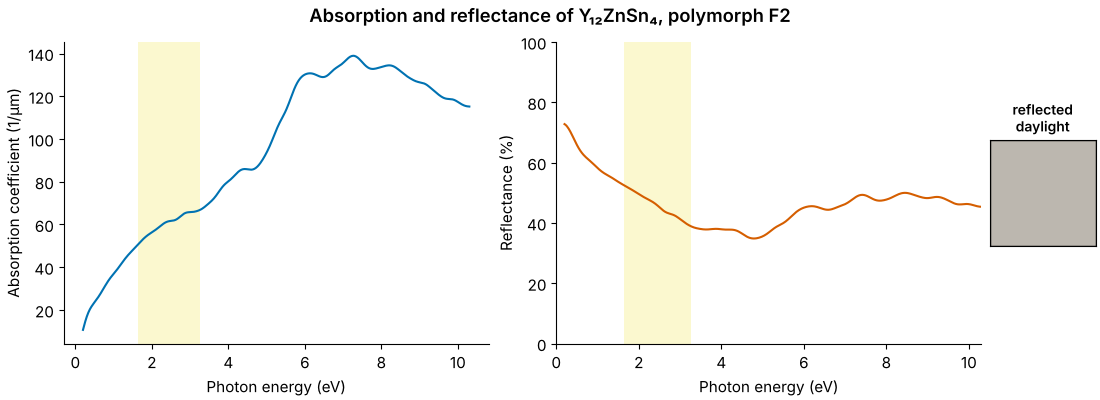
Ordering F2-1 (Cm). The absorption coefficient of the mean permittivity (left), and the reflectance face on as a mean over polarisations, smoothed by 0.05 eV (middle). Yellow marks the visible range. The square is the colour of reflected daylight.

Reflected daylight has the CIELAB coordinates L* 75, a* 0, b* 5, which is light grey.

### Energy loss and films

A fast electron loses energy in proportion to −Im(1/ε), which peaks at a plasmon, where ε₁ passes through zero. A peak at which ε₁ stays far from zero comes from transitions between bands, and the main plasmon can lie above the range shown. Local fields, which are left out, move such peaks.

A free-standing film of thickness d passes the share |(1 − r²) e^(iδ) / (1 − r² e^(2iδ))|² of the light, with r = (√ε − 1)/(√ε + 1) and δ = 2π √ε d/λ. The table gives it in %, for the mean permittivity.

| Wavelength (nm) | 5 nm | 20 nm | 50 nm |
| --- | --- | --- | --- |
| 193 | 48.6 | 7.8 | 0.2 |
| 248 | 47.5 | 11.0 | 0.7 |
| 355 | 53.3 | 15.5 | 2.2 |
| 405 | 54.9 | 16.5 | 2.6 |
| 486 | 54.3 | 16.2 | 2.8 |
| 589 | 52.7 | 15.4 | 2.9 |
| 656 | 52.1 | 15.1 | 3.0 |
| 1064 | 51.9 | 15.3 | 3.9 |
| 1550 | 52.9 | 16.1 | 4.5 |
| 2500 | 55.4 | 17.7 | 5.2 |

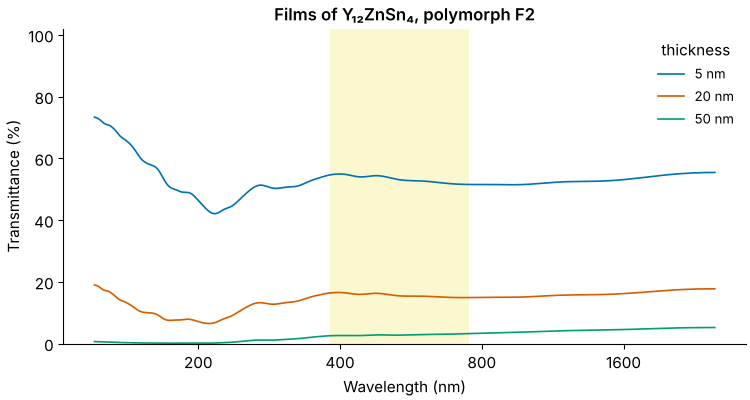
Ordering F2-1 (Cm). The transmittance of free-standing films of fine grains. Yellow marks the visible range.

### Error bars

Each value was found again on each mesh alone. Its error bar is their standard deviation. The meshes are close to each other, so that covers only part of the sampling's error, and not the smearing, the functional or the assumed damping. Every mesh has the carriers' plasma energies, whose own error is left out.

|  | Value | 2×2×2 | 3×2×2 | 3×3×3 | ± |
| --- | --- | --- | --- | --- | --- |
| Reflectance at 193 nm (%) | 44.8 | 45.7 | 44.3 | 44.6 | 0.7 |
| Reflectance at 450 nm (%) | 43.1 | 42.7 | 43.4 | 43.0 | 0.3 |
| Reflectance at 589 nm (%) | 48.7 | 48.3 | 48.8 | 49.0 | 0.4 |
| Reflectance at 1550 nm (%) | 60.8 | 60.9 | 60.8 | 60.7 | 0.1 |

## Ordering F2-2 (Cm)

### Set-up

The cell has 34 atoms, and these vectors in Å, which fix the axes x, y and z and all fractional coordinates: a₁ = (0.0000, -9.2292, 0.0000); a₂ = (-10.3479, 4.6146, 0.0147); a₃ = (0.0080, 4.6146, -10.3919). The ground state is that of r²SCAN+rVV10 in VASP, at 600 eV on a 4×3×3 mesh, with 400 valence electrons.

```
       N       E                     dE             d eps       ncg     rms          rms(c)
DAV:   1    -0.711189522986E+03   -0.71119E+03   -0.10900E+01 15728   0.177E+01    0.560E+00
DAV:   2    -0.711123829507E+03    0.65693E-01   -0.18268E+00 16888   0.122E+01    0.604E+00
DAV:   3    -0.711131859914E+03   -0.80304E-02   -0.43759E-01 17584   0.526E+00    0.542E+00
DAV:   4    -0.711142144891E+03   -0.10285E-01   -0.14935E-01 17504   0.272E+00    0.384E+00
DAV:   5    -0.711152693846E+03   -0.10549E-01   -0.14084E-01 17520   0.202E+00    0.120E+00
DAV:   6    -0.711152076656E+03    0.61719E-03   -0.32079E-02 17632   0.171E+00    0.557E-01
DAV:   7    -0.711152545267E+03   -0.46861E-03   -0.10009E-02 17600   0.615E-01    0.111E-01
DAV:   8    -0.711152861840E+03   -0.31657E-03   -0.37321E-03 17344   0.467E-01    0.681E-02
DAV:   9    -0.711152999196E+03   -0.13736E-03   -0.15239E-03 16984   0.214E-01    0.418E-02
DAV:  10    -0.711153038995E+03   -0.39799E-04   -0.64967E-04 10432   0.182E-01    0.250E-02
DAV:  11    -0.711153042417E+03   -0.34218E-05   -0.30305E-04  9160   0.114E-01    0.143E-02
DAV:  12    -0.711153056636E+03   -0.14220E-04   -0.14872E-04  8296   0.886E-02    0.505E-03
DAV:  13    -0.711153060452E+03   -0.38163E-05   -0.72280E-05  7384   0.697E-02
   1 F= -.71115306E+03 E0= -.71107194E+03  d E =-.162248E+00
```

Further known sources of error: the limited number of empty bands.
